# Work function: Ga2Ir3Pb3O12, polymorph F1

The slabs' levels are VASP's, in r²SCAN+rVV10.

The nominal charges in Ga2Ir3Pb3O12 are Ga +3, Ir +4, Pb +2 and O -2.

## Set-up

The slabs are cut from polymorph F1, in its state F1-1, as DFT relaxed it. All the spins start parallel. No other order or filling of the orbitals was tried in the slabs. No U is applied. The slabs are those of the surface energies, with the same indices.

As it is calculated here, without U, the crystal is a metal, so it has a work function and no band edges. That is the energy from the Fermi level to the vacuum just outside a face.

## The (100) face

The slab has 60 atoms in 3 repeats of the crystal, and as cut is 15.8 Å thick. No thicker one was run in DFT.

This is VASP's electrostatic energy of an electron, averaged over planes, on the slab's own zero. Each pair is a height above the slab's middle in Å and the energy in eV.

```
−14.61 5.466; −14.11 5.465; −13.61 5.465; −13.11 5.464; −12.61 5.463; −12.11 5.462; −11.61 5.460; −11.11 5.457; −10.61 5.450; −10.11 5.424; −9.61 5.316; −9.11 4.833; −8.61 2.692; −8.11 −2.811; −7.61 −3.721; −7.11 −5.483; −6.61 −7.593; −6.11 0.126; −5.61 −0.812; −5.11 −9.750; −4.61 −12.431; −4.11 −8.515; −3.61 −1.071; −3.11 1.219; −2.61 −4.862; −2.11 −6.987; −1.61 −9.512; −1.11 −5.936; −0.61 2.492; −0.11 −2.446; 0.39 −12.116; 0.89 −11.978; 1.39 −6.750; 1.89 0.782; 2.39 −1.462; 2.89 −6.035; 3.39 −7.719; 3.89 −10.336; 4.39 −2.103; 4.89 1.886; 5.39 −7.240; 5.89 −12.366; 6.39 −11.868; 6.89 −2.069; 7.39 3.130; 7.89 3.989; 8.39 6.044; 8.89 6.391; 9.39 6.447; 9.89 6.458; 10.39 6.461; 10.89 6.463; 11.39 6.465; 11.89 6.466; 12.39 6.468; 12.89 6.469; 13.39 6.470; 13.89 6.470; 14.39 6.471
```

The vacuum level, read 1.5 Å from the cell's edge, is 5.465 eV below the slab and 6.470 above it. It changes by 0.001 eV over the next 0.7 Å inward.

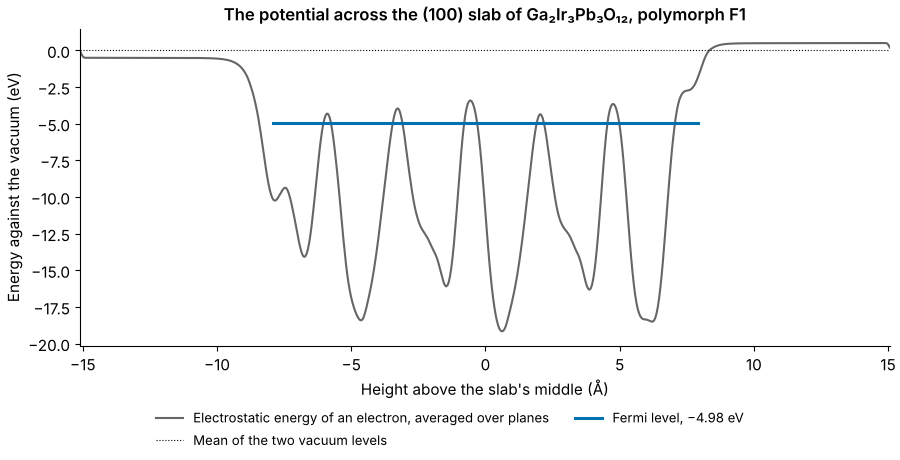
The potential across the (100) slab in r²SCAN+rVV10, with its Fermi level. The step at the cell's edge is the dipole correction.

At each point of the relaxation the driver returned the mean vacuum level and the Fermi level, in eV.

| Point | Vacuum | Fermi level | Difference |
| --- | --- | --- | --- |
| 1 | 6.053 | 0.887 | 5.166 |
| 2 | 5.967 | 0.986 | 4.981 |

```
 E-fermi :   0.9857     XC(G=0):  -7.0987     alpha+bet : -6.5392
```

The slab's Fermi level is 0.986 eV, so its work function is 4.48 and 5.48 eV below and above.

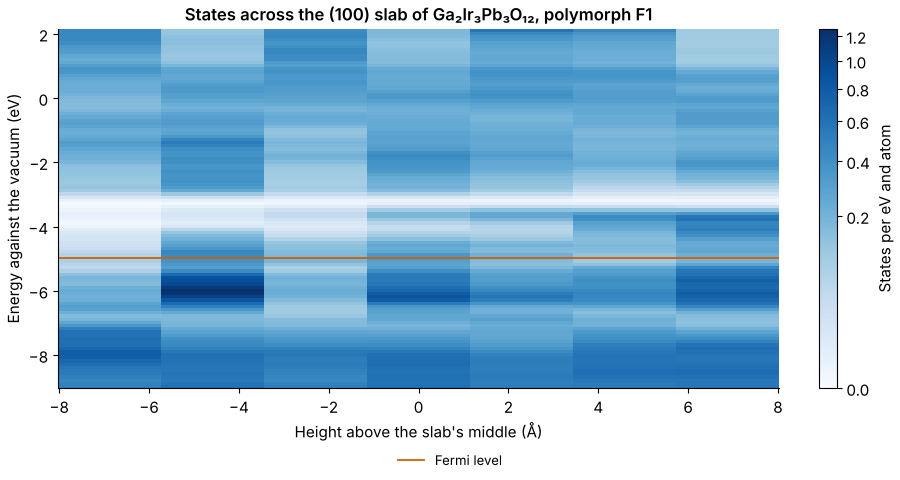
The density of states in slices across the (100) slab in r²SCAN+rVV10, counting only what lies within the atoms' spheres, with each atom shared between its two nearest slices. It comes from a 5×5×1 mesh with each level broadened by a Gaussian of 0.1 eV, so edges are blurred and a wide band can show false dips. The colour scale is stretched at its low end, so that faint states show.

## The (001) face

The slab has 60 atoms in 3 repeats of the crystal, and as cut is 18.6 Å thick. No thicker one was run in DFT.

This is VASP's electrostatic energy of an electron, averaged over planes, on the slab's own zero. Each pair is a height above the slab's middle in Å and the energy in eV.

```
−16.03 6.991; −15.53 6.991; −15.03 6.992; −14.53 6.992; −14.03 6.992; −13.53 6.992; −13.03 6.991; −12.53 6.990; −12.03 6.987; −11.53 6.981; −11.03 6.958; −10.53 6.841; −10.03 6.170; −9.53 2.181; −9.03 −2.744; −8.53 −3.143; −8.03 −6.638; −7.53 −4.458; −7.03 −2.289; −6.53 −6.864; −6.03 −6.967; −5.53 −7.095; −5.03 −4.181; −4.53 −5.471; −4.03 −2.689; −3.53 −3.561; −3.03 −7.094; −2.53 −3.317; −2.03 −4.088; −1.53 −6.264; −1.03 −2.023; −0.53 −6.265; −0.03 −6.440; 0.47 −7.234; 0.97 −5.297; 1.47 −4.748; 1.97 −4.555; 2.47 −2.424; 2.97 −6.160; 3.47 −5.625; 3.97 −2.627; 4.47 −6.807; 4.97 −2.689; 5.47 −4.237; 5.97 −6.627; 6.47 −6.101; 6.97 −8.093; 7.47 −4.813; 7.97 −4.493; 8.47 −0.371; 8.97 0.803; 9.47 2.745; 9.97 3.986; 10.47 5.210; 10.97 5.599; 11.47 5.693; 11.97 5.713; 12.47 5.716; 12.97 5.714; 13.47 5.712; 13.97 5.709; 14.47 5.708; 14.97 5.706; 15.47 5.706; 15.97 5.705
```

The vacuum level, read 1.5 Å from the cell's edge, is 6.992 eV below the slab and 5.706 above it. It changes by 0.002 eV over the next 0.7 Å inward.

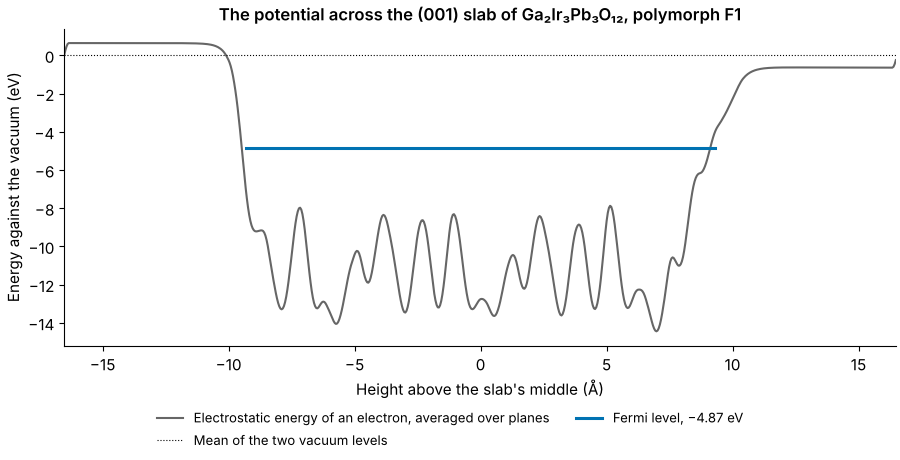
The potential across the (001) slab in r²SCAN+rVV10, with its Fermi level. The step at the cell's edge is the dipole correction.

At each point of the relaxation the driver returned the mean vacuum level and the Fermi level, in eV.

| Point | Vacuum | Fermi level | Difference |
| --- | --- | --- | --- |
| 1 | 6.328 | 1.481 | 4.847 |
| 2 | 6.349 | 1.482 | 4.867 |

```
 E-fermi :   1.4819     XC(G=0):  -7.4884     alpha+bet : -7.0186
```

The slab's Fermi level is 1.482 eV, so its work function is 5.51 and 4.22 eV below and above.

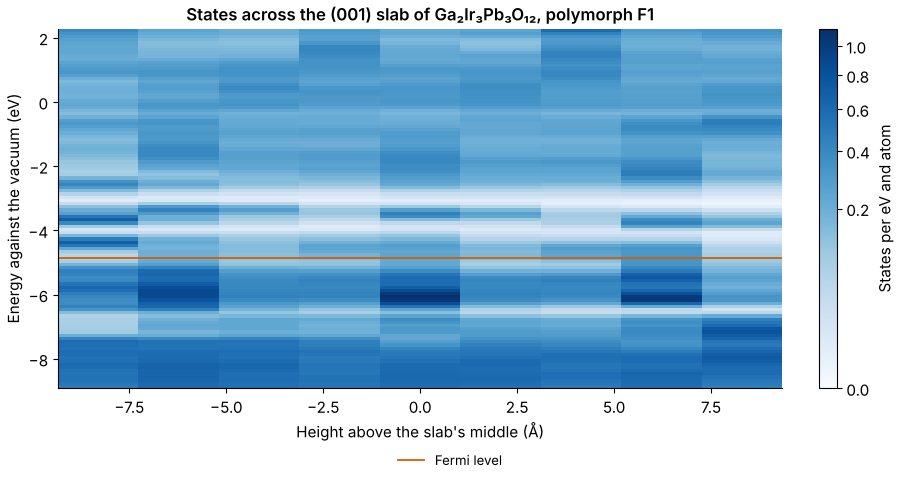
The density of states in slices across the (001) slab in r²SCAN+rVV10, counting only what lies within the atoms' spheres, with each atom shared between its two nearest slices. It comes from a 6×5×1 mesh with each level broadened by a Gaussian of 0.1 eV, so edges are blurred and a wide band can show false dips. The colour scale is stretched at its low end, so that faint states show.

## The (010) face

The slab has 60 atoms in 3 repeats of the crystal, and as cut is 16.9 Å thick. No thicker one was run in DFT.

This is VASP's electrostatic energy of an electron, averaged over planes, on the slab's own zero. Each pair is a height above the slab's middle in Å and the energy in eV.

```
−15.18 6.482; −14.68 6.482; −14.18 6.482; −13.68 6.482; −13.18 6.481; −12.68 6.481; −12.18 6.480; −11.68 6.479; −11.18 6.476; −10.68 6.468; −10.18 6.433; −9.68 6.264; −9.18 5.379; −8.68 0.853; −8.18 −8.260; −7.68 −13.269; −7.18 −10.502; −6.68 0.549; −6.18 2.936; −5.68 −4.449; −5.18 −6.580; −4.68 −8.724; −4.18 −7.723; −3.68 −5.590; −3.18 1.769; −2.68 1.737; −2.18 −6.345; −1.68 −12.907; −1.18 −11.590; −0.68 −1.593; −0.18 2.791; 0.32 −3.125; 0.82 −6.580; 1.32 −9.124; 1.82 −8.129; 2.32 −6.081; 2.82 1.443; 3.32 1.745; 3.82 −6.128; 4.32 −12.612; 4.82 −11.210; 5.32 −2.204; 5.82 2.977; 6.32 −2.270; 6.82 −4.591; 7.32 −9.558; 7.82 −8.237; 8.32 −6.353; 8.82 0.669; 9.32 5.966; 9.82 6.772; 10.32 6.904; 10.82 6.921; 11.32 6.917; 11.82 6.910; 12.32 6.904; 12.82 6.899; 13.32 6.895; 13.82 6.893; 14.32 6.891; 14.82 6.890; 15.32 6.890
```

The vacuum level, read 1.5 Å from the cell's edge, is 6.482 eV below the slab and 6.891 above it. It changes by 0.003 eV over the next 0.7 Å inward.

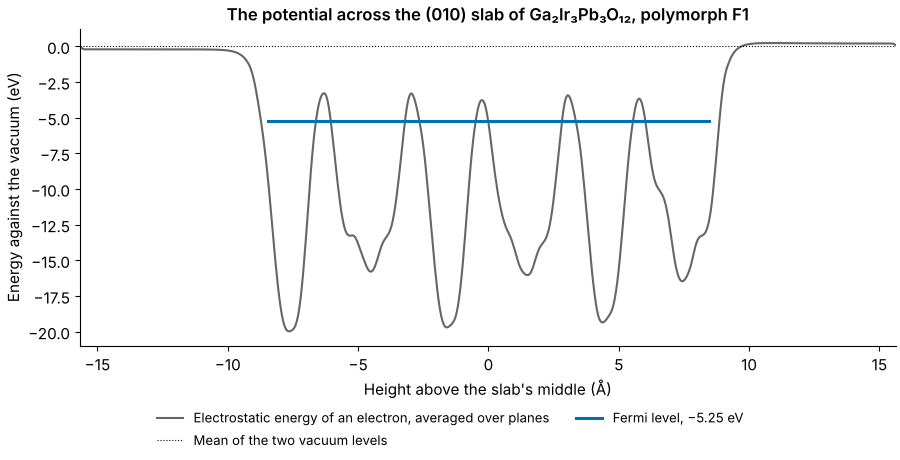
The potential across the (010) slab in r²SCAN+rVV10, with its Fermi level. The step at the cell's edge is the dipole correction.

```
 E-fermi :   1.4391     XC(G=0):  -7.6083     alpha+bet : -7.1349
```

The slab's Fermi level is 1.439 eV, so its work function is 5.04 and 5.45 eV below and above.

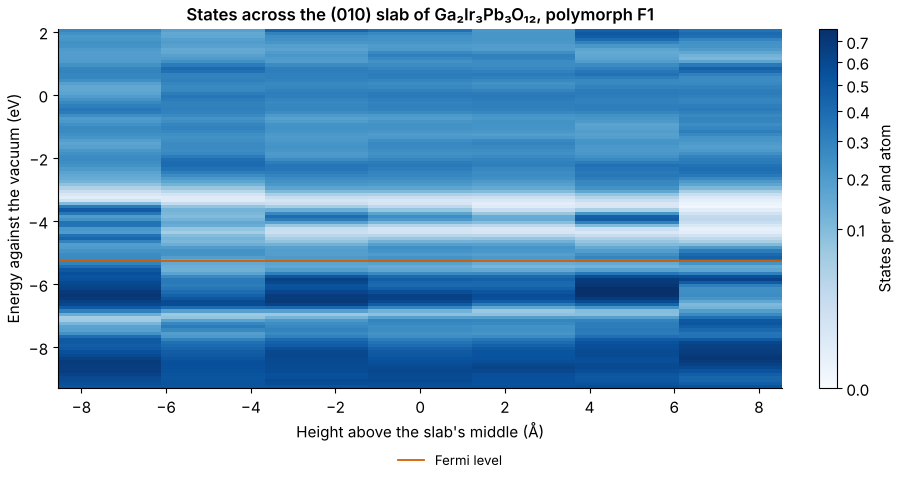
The density of states in slices across the (010) slab in r²SCAN+rVV10, counting only what lies within the atoms' spheres, with each atom shared between its two nearest slices. It comes from a 6×5×1 mesh with each level broadened by a Gaussian of 0.1 eV, so edges are blurred and a wide band can show false dips. The colour scale is stretched at its low end, so that faint states show.

## Result and limits

In r²SCAN+rVV10 the work function is 4.48 and 5.48 eV on the two sides of (100), 5.51 and 4.22 eV on the two sides of (001) and 5.04 and 5.45 eV on the two sides of (010). The faces are clean and in vacuum. Water, adsorbates or another termination add dipoles, which would move these levels. Spin–orbit coupling is left out. (010) is at PET-OMat's geometry, and has no error bar.
